# Bound pairs of defects: Th4Sc2Pd2O13, polymorph F3

The nominal charges in Th4Sc2Pd2O13 are Th +4, Sc +3, Pd +2 and O -2.

Defects of opposite charge attract, and two antisites that undo each other can sit side by side. So the cheapest neutral exchanges or pairs of vacancies were put in one cell and relaxed, the first on its chosen site and the second on the nearest site of its kind. A vacancy near its own interstitial wasn't tried. Such a pair may heal, but where it doesn't it can be much cheaper than the two apart. Such a cell is neutral, but its dipole still meets its images. That is taken away as for two point charges, of the size that the two have when apart, in the static permittivity, and half of it joins the error bar, taken at their nominal charges if those are larger.

The supercell of 84 atoms, the settings of VASP's r²SCAN+rVV10, the formation energy and the crystal's chemical potentials are those of the native point defects. There the perfect cell's energy was −2026.5753 eV, and HSE06's band edges gave E_v = 4.183 eV and a gap of 3.81 eV.

## The Sc-on-Th antisite with the Th-on-Sc antisite

The two sites are 3.62 Å apart in the perfect crystal. VASP printed this energy after each step of the relaxation, in eV, and then these last iterations.

```
   1 F= -.20229939E+04 E0= -.20229939E+04  d E =-.544116E-27
   1 F= -.20245246E+04 E0= -.20245246E+04  d E =-.202452E+04
   2 F= -.20247912E+04 E0= -.20247912E+04  d E =-.202479E+04
   3 F= -.20253631E+04 E0= -.20253631E+04  d E =-.202536E+04
   4 F= -.20253044E+04 E0= -.20253044E+04  d E =-.202530E+04
   5 F= -.20255110E+04 E0= -.20255110E+04  d E =-.202551E+04
   6 F= -.20254749E+04 E0= -.20254749E+04  d E =-.202547E+04
   7 F= -.20255526E+04 E0= -.20255526E+04  d E =-.202555E+04
   8 F= -.20255449E+04 E0= -.20255449E+04  d E =-.202554E+04
   9 F= -.20255661E+04 E0= -.20255661E+04  d E =-.202557E+04
  10 F= -.20255614E+04 E0= -.20255614E+04  d E =-.202556E+04
  11 F= -.20255710E+04 E0= -.20255710E+04  d E =-.202557E+04
  12 F= -.20255694E+04 E0= -.20255694E+04  d E =-.202557E+04
  13 F= -.20255722E+04 E0= -.20255722E+04  d E =-.202557E+04
  14 F= -.20255720E+04 E0= -.20255720E+04  d E =-.202557E+04
  15 F= -.20255728E+04 E0= -.20255728E+04  d E =-.202557E+04
   1 F= -.20255726E+04 E0= -.20255726E+04  d E =-.354084E-18

       N       E                     dE             d eps       ncg     rms          rms(c)
...
DAV:   2    -0.202558993880E+04    0.26403E-01   -0.20279E-01   928   0.142E+00    0.901E-01
DAV:   3    -0.202557462036E+04    0.15318E-01   -0.34360E-02   960   0.692E-01    0.473E-01
DAV:   4    -0.202557279986E+04    0.18205E-02   -0.30680E-02  1016   0.473E-01    0.240E-01
DAV:   5    -0.202557268346E+04    0.11640E-03   -0.61679E-03  1024   0.217E-01    0.200E-01
DAV:   6    -0.202557255857E+04    0.12489E-03   -0.17319E-03   800   0.111E-01    0.136E-01
DAV:   7    -0.202557256746E+04   -0.88920E-05   -0.21237E-04   360   0.603E-02
   1 F= -.20255726E+04 E0= -.20255726E+04  d E =-.354084E-18

  free  energy   TOTEN  =     -2025.57256746 eV
  energy  without entropy=    -2025.57256746  energy(sigma->0) =    -2025.57256746
```

With the other k-point the same atoms gave this.

```
   1 F= -.20255065E+04 E0= -.20255065E+04  d E =-.480103E-53
```

Among the native defects, the two relaxed states gave these values.

| State | E_defect − E_perfect (eV) | Far atoms' constant (V) | E_corr (eV) | E_f against the pure elements, at E_F = 0 (eV) |
|---|---|---|---|---|
| Sc-on-Th antisite at −1 | 71.099 | 0.131 | 0.237 | 4.96 |
| Th-on-Sc antisite at +1 | −70.338 | −0.137 | 0.244 | −3.72 |

The pair's cell lies −2025.5726 − (−2026.5753) = 1.003 eV from the perfect one, and its largest force ended at 0.041 eV/Å. The relaxation and the second sampling of k took 39 min of wall time on 16 CPU cores. Far apart the two are cheapest at charges −1 and +1, where they cost (71.099) + (0.237) + (−70.338) + (0.244) = 1.242 eV, counting each one's difference and its correction. Two such point charges attract by 0.239 eV among their images and by 0.220 eV alone, so +0.018 eV is added to the pair's cell. Their binding energy is 1.242 − (1.021) = 0.22 ± 0.07 eV, where a positive value means that they attract. The error bar covers the k-points, the corrections and the three relaxations, and leaves out strain between images and the functional. An exchange adds and removes nothing, so the pair costs 1.02 eV under any conditions.

## The Pd-on-Sc antisite with the Sc-on-Pd antisite

The two sites are 2.92 Å apart in the perfect crystal. VASP printed this energy after each step of the relaxation, in eV, and then these last iterations.

```
   1 F= -.20204915E+04 E0= -.20204821E+04  d E =-.189416E-01
   1 F= -.20210768E+04 E0= -.20210719E+04  d E =-.202108E+04
   2 F= -.20221708E+04 E0= -.20221708E+04  d E =-.202217E+04
   3 F= -.20230617E+04 E0= -.20230617E+04  d E =-.202306E+04
   4 F= -.20237057E+04 E0= -.20237057E+04  d E =-.202371E+04
   5 F= -.20241989E+04 E0= -.20241989E+04  d E =-.202420E+04
   6 F= -.20241137E+04 E0= -.20241137E+04  d E =-.202411E+04
   7 F= -.20247586E+04 E0= -.20247586E+04  d E =-.202476E+04
   8 F= -.20247426E+04 E0= -.20247426E+04  d E =-.202474E+04
   9 F= -.20249210E+04 E0= -.20249210E+04  d E =-.202492E+04
  10 F= -.20249155E+04 E0= -.20249155E+04  d E =-.202492E+04
  11 F= -.20250462E+04 E0= -.20250462E+04  d E =-.202505E+04
  12 F= -.20250165E+04 E0= -.20250165E+04  d E =-.202502E+04
  13 F= -.20250646E+04 E0= -.20250646E+04  d E =-.202506E+04
  14 F= -.20250582E+04 E0= -.20250582E+04  d E =-.202506E+04
  15 F= -.20250695E+04 E0= -.20250695E+04  d E =-.202507E+04
  16 F= -.20250636E+04 E0= -.20250636E+04  d E =-.202506E+04
  17 F= -.20250719E+04 E0= -.20250719E+04  d E =-.202507E+04
  18 F= -.20250698E+04 E0= -.20250698E+04  d E =-.202507E+04
  19 F= -.20250726E+04 E0= -.20250726E+04  d E =-.202507E+04
   1 F= -.20250712E+04 E0= -.20250712E+04  d E =-.130377E-13

       N       E                     dE             d eps       ncg     rms          rms(c)
...
DAV:   3    -0.202508571595E+04    0.39957E-01   -0.73116E-02   992   0.108E+00    0.104E+00
DAV:   4    -0.202507062160E+04    0.15094E-01   -0.13490E-01  1008   0.120E+00    0.492E-01
DAV:   5    -0.202507239421E+04   -0.17726E-02   -0.41468E-02  1000   0.509E-01    0.446E-01
DAV:   6    -0.202507127099E+04    0.11232E-02   -0.10964E-02  1000   0.256E-01    0.343E-01
DAV:   7    -0.202507138229E+04   -0.11130E-03   -0.17145E-03   816   0.119E-01    0.273E-01
DAV:   8    -0.202507121637E+04    0.16592E-03   -0.87735E-04   592   0.888E-02
   1 F= -.20250712E+04 E0= -.20250712E+04  d E =-.130377E-13

  free  energy   TOTEN  =     -2025.07121637 eV
  energy  without entropy=    -2025.07121637  energy(sigma->0) =    -2025.07121637
```

With the other k-point the same atoms gave this.

```
   1 F= -.20250080E+04 E0= -.20250080E+04  d E =-.176879E-22
```

Among the native defects, the two relaxed states gave these values.

| State | E_defect − E_perfect (eV) | Far atoms' constant (V) | E_corr (eV) | E_f against the pure elements, at E_F = 0 (eV) |
|---|---|---|---|---|
| Pd-on-Sc antisite at −1 | 3.309 | −0.074 | 0.032 | 10.76 |
| Sc-on-Pd antisite at +1 | −1.211 | 0.087 | 0.019 | −8.61 |

The pair's cell lies −2025.0712 − (−2026.5753) = 1.504 eV from the perfect one, and its largest force ended at 0.080 eV/Å. The relaxation and the second sampling of k took 26 min of wall time on 16 CPU cores. Far apart the two are cheapest at charges −1 and +1, where they cost (3.309) + (0.032) + (−1.211) + (0.019) = 2.150 eV, counting each one's difference and its correction. Two such point charges attract by 0.279 eV among their images and by 0.263 eV alone, so +0.016 eV is added to the pair's cell. Their binding energy is 2.150 − (1.520) = 0.63 ± 0.09 eV, where a positive value means that they attract. The error bar covers the k-points, the corrections and the three relaxations, and leaves out strain between images and the functional. An exchange adds and removes nothing, so the pair costs 1.52 eV under any conditions.

## The O vacancy with the Pd vacancy

The two sites are 2.05 Å apart in the perfect crystal. VASP printed this energy after each step of the relaxation, in eV, and then these last iterations.

```
   1 F= -.19916291E+04 E0= -.19916291E+04  d E =-.248483E-18
   1 F= -.19934017E+04 E0= -.19934017E+04  d E =-.199340E+04
   2 F= -.19931059E+04 E0= -.19931059E+04  d E =-.199311E+04
   3 F= -.19938468E+04 E0= -.19938468E+04  d E =-.199385E+04
   4 F= -.19939837E+04 E0= -.19939837E+04  d E =-.199398E+04
   5 F= -.19940802E+04 E0= -.19940802E+04  d E =-.199408E+04
   6 F= -.19941353E+04 E0= -.19941353E+04  d E =-.199414E+04
   7 F= -.19941460E+04 E0= -.19941460E+04  d E =-.199415E+04
   8 F= -.19941772E+04 E0= -.19941772E+04  d E =-.199418E+04
   9 F= -.19941791E+04 E0= -.19941791E+04  d E =-.199418E+04
  10 F= -.19941865E+04 E0= -.19941865E+04  d E =-.199419E+04
  11 F= -.19941862E+04 E0= -.19941862E+04  d E =-.199419E+04
  12 F= -.19941896E+04 E0= -.19941896E+04  d E =-.199419E+04
  13 F= -.19941893E+04 E0= -.19941893E+04  d E =-.199419E+04
  14 F= -.19941909E+04 E0= -.19941909E+04  d E =-.199419E+04
  15 F= -.19941904E+04 E0= -.19941904E+04  d E =-.199419E+04
  16 F= -.19941912E+04 E0= -.19941912E+04  d E =-.199419E+04
   1 F= -.19941909E+04 E0= -.19941909E+04  d E =-.266088E-30

       N       E                     dE             d eps       ncg     rms          rms(c)
...
DAV:   2    -0.199421129820E+04    0.24433E-01   -0.21662E-01   928   0.141E+00    0.101E+00
DAV:   3    -0.199419537183E+04    0.15926E-01   -0.27651E-02   952   0.643E-01    0.583E-01
DAV:   4    -0.199419075330E+04    0.46185E-02   -0.41782E-02   968   0.621E-01    0.248E-01
DAV:   5    -0.199419119098E+04   -0.43768E-03   -0.11223E-02   968   0.270E-01    0.259E-01
DAV:   6    -0.199419091028E+04    0.28071E-03   -0.31092E-03   856   0.137E-01    0.195E-01
DAV:   7    -0.199419092345E+04   -0.13171E-04   -0.28496E-04   376   0.648E-02
   1 F= -.19941909E+04 E0= -.19941909E+04  d E =-.266088E-30

  free  energy   TOTEN  =     -1994.19092345 eV
  energy  without entropy=    -1994.19092345  energy(sigma->0) =    -1994.19092345
```

With the other k-point the same atoms gave this.

```
   1 F= -.19941306E+04 E0= -.19941306E+04  d E =-.240372E-39
```

Among the native defects, the two relaxed states gave these values.

| State | E_defect − E_perfect (eV) | Far atoms' constant (V) | E_corr (eV) | E_f against the pure elements, at E_F = 0 (eV) |
|---|---|---|---|---|
| O vacancy at +2 | −1.679 | 0.083 | 0.259 | 1.27 |
| Pd vacancy at −2 | 35.294 | 0.147 | 0.720 | 4.97 |

The pair's cell lies −1994.1909 − (−2026.5753) = 32.384 eV from the perfect one, and its largest force ended at 0.062 eV/Å. The relaxation and the second sampling of k took 22 min of wall time on 16 CPU cores. Far apart the two are cheapest at charges +2 and −2, where they cost (−1.679) + (0.259) + (35.294) + (0.720) = 34.595 eV, counting each one's difference and its correction. Two such point charges attract by 1.511 eV among their images and by 1.492 eV alone, so +0.019 eV is added to the pair's cell. Their binding energy is 34.595 − (32.404) = 2.19 ± 0.13 eV, where a positive value means that they attract. The error bar covers the k-points, the corrections and the three relaxations, and leaves out strain between images and the functional. With the removed atoms returned to their reservoirs, the pair costs 2.91 eV when O-rich and 2.91 eV when O-poor.

At the undoped crystal's Fermi level at 600 K a lone defect can take another charge. In their lowest charges there, the two cost 4.80 eV when O-rich and 4.40 eV when O-poor, so against those the neutral pair is bound by 1.89 and 1.48 eV. A charged pair wasn't tried, and could bind more.

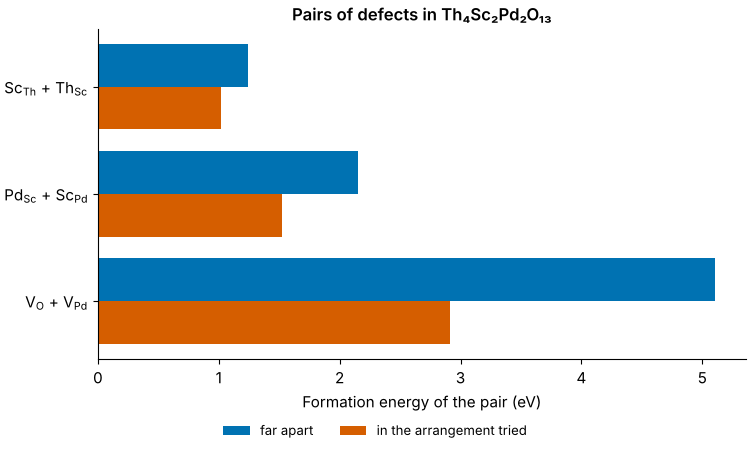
Each neutral pair's formation energy with its two defects far apart, and with the second on the nearest site of its kind to the first one's chosen site, which needn't be the closest pair in the crystal. The difference is their binding energy. A subscript is the site.

One arrangement of each pair was tried: the first defect on its chosen site, and the second on the nearest to that, which needn't be its own best. Another may bind more strongly.
